# Inelastic neutron scattering: Ag4B2OF8, polymorph S1

The nominal charges in Ag4B2OF8 are Ag +1, B +3, O -2 and F -1.

The phonons here are calculated in the learned interatomic potential that was used for the structure search.

A neutron that creates a phonon loses that phonon's energy, so the scattering at each momentum transfer Q maps the spectrum. For one mode of angular frequency ω and eigenvector e, the strength is |Σ b·exp(−Q·U·Q/2)·(Q·e)/√m|²·(n + 1)·ħ/(2ω). Σ runs over the primitive cell's N atoms, b is the natural element's coherent scattering length in pymatgen's table, U the atom's mean square displacement, m its mass and n the mode's occupation. The dynamical matrix is taken at Q with the atoms' positions in its phases, so e already holds the phase factor through which the atoms interfere. S(Q, E) is the sum of the strengths in an energy bin, averaged over the directions of Q, and divided by N and by the bin's width. Modes under 0.1 THz are left out.

## Polymorph S1

The phonons are the learned potential's, from a supercell of 2760 atoms. In each of 40 shells of Q, 0.25 1/Å thick, 100 vectors were drawn at random. The table gives S(Q, E) in thousandths of fm² per meV and atom, averaged over ranges of Q in 1/Å. Empty rows are skipped. Below the optical modes the scattering comes from few of the vectors, and is the least sure. Warming fills the low modes, but its thermal factor also weakens every one-phonon line, so the warm spectrum can lie under the cold one at high energies.

| Energy (meV) | 20 K, Q 0 to 2 | 20 K, Q 2 to 4 | 20 K, Q 4 to 6 | 20 K, Q 6 to 8 | 20 K, Q 8 to 10 | 300 K, Q 2 to 10 |
| --- | --- | --- | --- | --- | --- | --- |
| 0.0 to 2.6 | 1.0 | 15.7 | 50.7 | 95.5 | 127.7 | 267.2 |
| 2.6 to 5.2 | 4.7 | 77.6 | 182.0 | 296.4 | 480.2 | 554.6 |
| 5.2 to 7.8 | 4.4 | 52.7 | 132.6 | 230.6 | 338.5 | 289.8 |
| 7.8 to 10.4 | 5.9 | 59.5 | 152.1 | 253.4 | 374.8 | 248.8 |
| 10.4 to 13.1 | 6.3 | 53.8 | 132.1 | 220.6 | 317.3 | 170.2 |
| 13.1 to 15.7 | 5.6 | 40.8 | 96.3 | 163.0 | 240.9 | 112.3 |
| 15.7 to 18.3 | 3.2 | 18.8 | 48.8 | 77.7 | 119.3 | 49.3 |
| 18.3 to 20.9 | 5.5 | 29.4 | 77.3 | 123.5 | 192.0 | 72.9 |
| 20.9 to 23.5 | 3.0 | 15.5 | 42.1 | 66.1 | 96.8 | 36.7 |
| 23.5 to 26.1 | 1.1 | 6.9 | 17.7 | 27.3 | 46.7 | 16.0 |
| 26.1 to 28.7 | 1.0 | 5.1 | 14.2 | 24.0 | 32.2 | 11.8 |
| 28.7 to 31.3 | 1.4 | 7.9 | 21.0 | 33.6 | 51.5 | 16.7 |
| 31.3 to 33.9 | 1.4 | 7.3 | 21.5 | 33.7 | 47.9 | 15.7 |
| 33.9 to 36.5 | 0.6 | 2.7 | 8.8 | 14.4 | 22.0 | 6.5 |
| 36.5 to 39.2 | 0.1 | 1.0 | 2.7 | 4.5 | 6.2 | 2.0 |
| 39.2 to 41.8 | 0.9 | 4.7 | 13.1 | 23.5 | 29.4 | 9.5 |
| 41.8 to 44.4 | 0.1 | 1.2 | 3.0 | 4.4 | 6.3 | 1.5 |
| 44.4 to 47.0 | 1.2 | 6.4 | 18.4 | 32.3 | 40.4 | 9.6 |
| 47.0 to 49.6 | 1.1 | 5.0 | 16.0 | 26.8 | 34.1 | 8.7 |
| 49.6 to 52.2 | 0.5 | 2.7 | 7.1 | 12.5 | 15.6 | 4.4 |
| 52.2 to 54.8 | 0.6 | 2.8 | 9.1 | 14.4 | 20.3 | 5.2 |
| 54.8 to 57.4 | 0.2 | 1.2 | 5.0 | 7.5 | 9.6 | 2.6 |
| 62.6 to 65.3 | 0.3 | 2.3 | 11.2 | 14.4 | 23.3 | 5.1 |
| 65.3 to 67.9 | 1.3 | 5.4 | 28.5 | 36.9 | 56.0 | 13.0 |
| 67.9 to 70.5 | 1.1 | 5.6 | 24.8 | 34.1 | 53.7 | 13.6 |
| 70.5 to 73.1 | 0.5 | 2.2 | 7.6 | 10.9 | 18.1 | 4.6 |
| 73.1 to 75.7 | 0.3 | 1.0 | 3.5 | 5.7 | 7.6 | 2.1 |
| 96.6 to 99.2 | 1.9 | 3.9 | 16.0 | 27.6 | 34.2 | 8.8 |
| 117.5 to 120.1 | 0.1 | 1.1 | 1.9 | 4.5 | 5.6 | 1.7 |
| 120.1 to 122.7 | 0.2 | 2.8 | 3.8 | 8.3 | 11.2 | 3.4 |
| 122.7 to 125.3 | 0.4 | 4.8 | 7.2 | 17.6 | 23.4 | 6.9 |
| 125.3 to 127.9 | 0.0 | 0.4 | 0.4 | 1.3 | 1.5 | 0.4 |
| 127.9 to 130.5 | 0.2 | 2.4 | 3.4 | 7.6 | 10.7 | 2.9 |
| 130.5 to 133.1 | 0.2 | 2.9 | 3.9 | 9.8 | 13.3 | 3.6 |
| 133.1 to 135.7 | 0.3 | 4.3 | 6.0 | 15.3 | 20.2 | 5.7 |
| 135.7 to 138.3 | 0.2 | 2.4 | 3.6 | 8.7 | 11.9 | 3.2 |
| 138.3 to 140.9 | 0.2 | 2.1 | 2.5 | 7.6 | 10.5 | 2.7 |
| 140.9 to 143.6 | 0.1 | 1.0 | 1.5 | 3.5 | 4.5 | 1.3 |
| 143.6 to 146.2 | 0.1 | 0.9 | 1.1 | 2.8 | 3.3 | 1.0 |

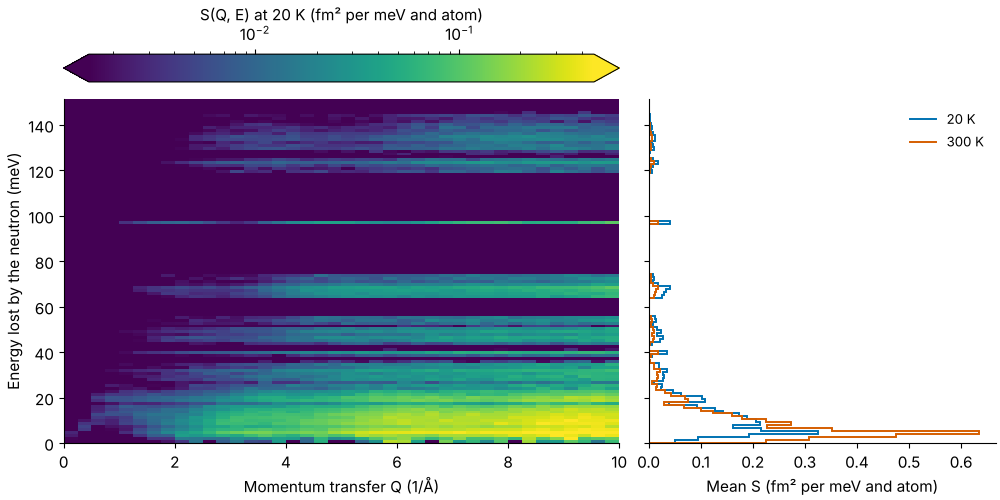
The coherent one-phonon scattering by a powder of S1 at 20 K (left, on a logarithmic scale), and its mean over Q from 2 to 10 1/Å at two temperatures (right). The speckle comes from sampling 100 vectors in each shell of Q.

These are the peaks of the mean spectrum at 20 K. A peak is a bin, 1.31 meV wide, that stands over three combined standard errors above the dip between it and any higher one. The search starts after the first bin that lies wholly above 0.1 THz, and at most the ten highest are listed.

| Energy (meV) | THz | S (fm² per meV and atom) | Standard error of S over ten batches of directions |
| --- | --- | --- | --- |
| 4.6 | 1.10 | 0.3249 | ±0.0065 |
| 8.5 | 2.05 | 0.2132 | ±0.0037 |
| 18.9 | 4.58 | 0.1086 | ±0.0017 |
| 32.0 | 7.73 | 0.0362 | ±0.0007 |
| 39.8 | 9.62 | 0.0344 | ±0.0006 |
| 46.3 | 11.20 | 0.0270 | ±0.0007 |
| 48.9 | 11.83 | 0.0246 | ±0.0007 |
| 68.5 | 16.57 | 0.0414 | ±0.0010 |
| 97.2 | 23.51 | 0.0408 | ±0.0004 |
| 123.3 | 29.82 | 0.0186 | ±0.0004 |

## Limits

As a test, six supercells were drawn from the harmonic phonons' own distribution of displacements, with zero-point motion. This is the rms force that the harmonic constants miss in them, as a share of the whole, at the first of 100, 300 and 600 K where it passes 40%. The test's supercell is smaller than the phonons', and has harmonic constants of its own. A large share need not shift an element's mean frequency much.

| T (K) | All atoms of S1 | B | O | F | Ag |
| --- | --- | --- | --- | --- | --- |
| 300 | 37% | 26% | 29% | 44% | 42% |
| 600 | 50% | 32% | 47% | 58% | 57% |

The bars cover the sampling alone. Incoherent scattering, absorption, scattering by several phonons and the modes' widths are left out, as is which Q and E an instrument can reach. With the force constants interpolated between the supercell's own wave vectors, S1 has imaginary modes down to 0.16i THz, which are left out of any sum that meets them. At q = (−1/24, 1/12, 1/12) in the conventional cell's reciprocal axes, interpolation gives 0.16i THz, and a supercell that holds that wave vector gives 0.19 THz. So that mode is an artefact of the interpolation. In S1 50% of the rms force at 600 K isn't harmonic, so its values at that temperature and above are rough. For F in S1 44% of the rms force isn't harmonic at 300 K, so that element's motion is rough from there. No separate long-range electric term is added to the phonons, so the splitting of longitudinal from transverse optical modes is missing at Γ and rough near it. Neutrons are strongly absorbed by natural B, and that absorption is left out.
